# The electronic properties of each polymorph of Ca3Sc2Cr2S3F18

The nominal charges in Ca3Sc2Cr2S3F18 are Ca +2, Sc +3, Cr +6, S -2 and F -1. A search with a learned interatomic potential found its low states, of which a few were chosen to stand for the rest. The states were relaxed in DFT (VASP 6.6.1, r²SCAN+rVV10, PAW, a cutoff of 600 eV, no spin-orbit coupling and no U), keeping their symmetry. They were picked by the potential's energies, as the lowest states of the close polymorphs and of some unlike ones, with samples of the orderings, so some low states are left out. The relaxations used a coarser k-mesh than the final energies and bands. Spins started parallel, so other magnetic orders weren't tried here. A structure is given by its space group, its conventional cell in Å and degrees, and one atom of each site, with its Wyckoff position and fractional coordinates. Wave vectors and meshes refer to the primitive cell that was calculated, which isn't always the one printed. An atom's neighbours are those within 1.2 times the distance of its nearest, with each distance scaled by the two atoms' covalent radii, and any within the sum of those radii.

The states, with their space group (at a looser tolerance than in the listed structures), their energy in meV per atom above the lowest in DFT and in the learned potential, their volume in Å³/atom, and their r²SCAN+rVV10 gap in eV:
F1-1 (one ordering of polymorph F1), P1: 0.0, 0.0, 14.46, 2.34, not fully relaxed, spin-polarised
F1-5 (an ordering of polymorph F1), P1: +2.1, +2.5, 14.46, 2.33, spin-polarised
F1-7 (an ordering of polymorph F1), P1: +3.6, +3.7, 14.47, 2.28, spin-polarised
F1-18 (an ordering of polymorph F1), P1: +4.8, +7.5, 14.27, 2.54, spin-polarised
F2-1 (one ordering of polymorph F2), P1: +5.2, +6.1, 14.28, 2.29, spin-polarised
F2-5 (an ordering of polymorph F2), P1: +5.5, +6.9, 14.23, 2.39, spin-polarised
F2-29 (an ordering of polymorph F2), P1: +8.4, +11.1, 14.02, 2.57, spin-polarised
F2-101 (an ordering of polymorph F2), P1: +12.6, +16.0, 14.05, 2.30, spin-polarised
S233 (an ordered state), P1: +13.1, +16.6, 14.28, 2.47, spin-polarised
S971 (an ordered state), P1: +35.2, +33.2, 14.80, 1.71, spin-polarised
F1-SQS (a special quasirandom structure of polymorph F1), P1: +69.4, +72.6, 15.05, 2.21, spin-polarised

The polymorphs in DFT, with the static energy of the lowest state calculated for each, in meV per atom above the lowest of all and then against the competing mixture:
F1: 0.0, +54.9
F2: +5.2, +60.2
S233: +13.1, +68.1
S971: +35.2, +90.1
Of the potential's leading polymorphs, F3, S251 and S307 have no DFT result.
In static DFT Ca3Sc2Cr2S3F18 lies 54.9 meV/atom above ScCrF6, S and CaF2, which are DFT's lowest mixture of the solids that the potential put in a mixture at any temperature. With the potential's free energies shifted by DFT, the lowest polymorph with DFT and its free energy above the products in meV per atom are F1 at +55.0 at 100 K, F1 at +54.0 at 300 K, F1 at +53.3 at 450 K, F1 at +54.0 at 600 K and F2 at +63.4 at 900 K. On that basis, at 100, 300 and 450 K Ca3Sc2Cr2S3F18 is unstable, and would split into CaF2, S and ScCrF6; at 600 K it is unstable, and would split into CaF2, ScCrF6 and S8 gas; at 900 K it is unstable, and would split into CaCrF5, CaF2, ScF3 and S2 gas.

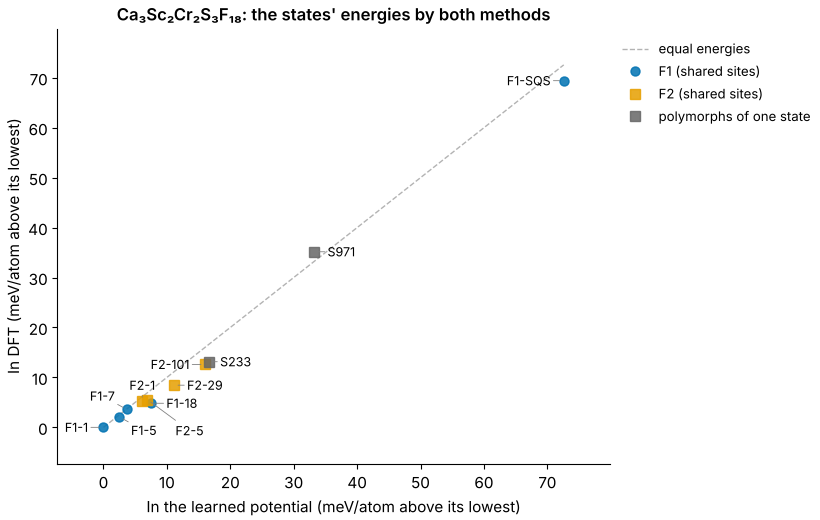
The static energies of the 11 states calculated in r²SCAN+rVV10 against the learned potential's, by polymorph. Both put F1-1 lowest. After a common shift the two differ by 1.7 meV/atom, as a root mean square.

## Each polymorph's properties

Each polymorph has its own properties, averaged over its own orderings and no others. An ordering's share is the potential's, for all the orderings that it stands for, times the Boltzmann factor of what DFT changes in the energy of its cell. Where one ordering's DFT energy is rough, its polymorph keeps the potential's shares, and DFT moves no weight. An error of 1 meV per atom in a large cell is several kT, so DFT's shares can fall on one ordering by chance, and the average under the potential's own shares follows in brackets. The spread is that over the orderings. The polymorphs' properties are for static structures, with no thermal expansion and no shift of the gap by vibrations.

Polymorph F1 at 100 K: F1-1 100%. That is 1.0 effective orderings, and the weights are the potential's.
volume: 14.46 Å³/atom
r²SCAN+rVV10 gap: 2.343 eV
r²SCAN+rVV10 direct gap: 2.569 eV, spread 0.000 (2.569)
net moment: 0.214 μB/atom
mean inverse hole mass: 0.40 per electron mass
mean inverse electron mass: 0.15 per electron mass

Polymorph F1 at 200 K: F1-1 100%. That is 1.0 effective orderings, and the weights are the potential's.
volume: 14.46 Å³/atom
r²SCAN+rVV10 gap: 2.343 eV, spread 0.000 (2.343)
r²SCAN+rVV10 direct gap: 2.569 eV, spread 0.002 (2.569)
net moment: 0.214 μB/atom
mean inverse hole mass: 0.40 per electron mass, spread 0.00 (0.40)
mean inverse electron mass: 0.15 per electron mass, spread 0.00 (0.15)

Polymorph F1 at 300 K: F1-1 99%. That is 1.0 effective orderings, and the weights are the potential's.
volume: 14.46 Å³/atom, spread 0.00 (14.46)
r²SCAN+rVV10 gap: 2.343 eV, spread 0.002 (2.343)
r²SCAN+rVV10 direct gap: 2.569 eV, spread 0.008 (2.569)
net moment: 0.214 μB/atom
mean inverse hole mass: 0.40 per electron mass, spread 0.00 (0.40)
mean inverse electron mass: 0.15 per electron mass, spread 0.00 (0.15)

Polymorph F1 at 450 K: F1-1 96%, F1-5 3.5%. That is 1.1 effective orderings, and the weights are the potential's.
volume: 14.46 Å³/atom, spread 0.00 (14.46)
r²SCAN+rVV10 gap: 2.342 eV, spread 0.006 (2.342)
r²SCAN+rVV10 direct gap: 2.566 eV, spread 0.022 (2.566)
net moment: 0.214 μB/atom
mean inverse hole mass: 0.40 per electron mass, spread 0.01 (0.40)
mean inverse electron mass: 0.15 per electron mass, spread 0.01 (0.15)

Polymorph F1 at 600 K: F1-1 91%, F1-5 7.4%, F1-7 1.5%. That is 1.2 effective orderings, and the weights are the potential's.
volume: 14.46 Å³/atom, spread 0.01 (14.46)
r²SCAN+rVV10 gap: 2.342 eV, spread 0.016 (2.342)
r²SCAN+rVV10 direct gap: 2.560 eV, spread 0.037 (2.560)
net moment: 0.214 μB/atom
mean inverse hole mass: 0.40 per electron mass, spread 0.02 (0.40)
mean inverse electron mass: 0.15 per electron mass, spread 0.01 (0.15)

Polymorph F1 at 750 K: F1-1 84%, F1-5 11%, F1-7 3.1%, F1-18 1.8%. That is 1.4 effective orderings, and the weights are the potential's.
volume: 14.46 Å³/atom, spread 0.03 (14.46)
r²SCAN+rVV10 gap: 2.343 eV, spread 0.029 (2.343)
r²SCAN+rVV10 direct gap: 2.555 eV, spread 0.051 (2.555)
net moment: 0.214 μB/atom
mean inverse hole mass: 0.39 per electron mass, spread 0.02 (0.39)
mean inverse electron mass: 0.15 per electron mass, spread 0.01 (0.15)

Polymorph F1 at 900 K: F1-1 76%, F1-5 14%, F1-7 4.8%, F1-18 4.4%. That is 1.6 effective orderings, and the weights are the potential's.
volume: 14.46 Å³/atom, spread 0.04 (14.46)
r²SCAN+rVV10 gap: 2.347 eV, spread 0.044 (2.347)
r²SCAN+rVV10 direct gap: 2.552 eV, spread 0.064 (2.552)
net moment: 0.214 μB/atom
mean inverse hole mass: 0.39 per electron mass, spread 0.02 (0.39)
mean inverse electron mass: 0.15 per electron mass, spread 0.02 (0.15)

Polymorph F1 at 1050 K: F1-1 69%, F1-5 16%, F1-18 8.5%, F1-7 6.4%. That is 2.0 effective orderings, and the weights are the potential's.
volume: 14.45 Å³/atom, spread 0.05 (14.45)
r²SCAN+rVV10 gap: 2.354 eV, spread 0.060 (2.354)
r²SCAN+rVV10 direct gap: 2.553 eV, spread 0.076 (2.553)
net moment: 0.214 μB/atom
mean inverse hole mass: 0.39 per electron mass, spread 0.02 (0.39)
mean inverse electron mass: 0.14 per electron mass, spread 0.02 (0.14)

Polymorph F1 at 1200 K: F1-1 61%, F1-5 17%, F1-18 14%, F1-7 7.6%. That is 2.3 effective orderings, and the weights are the potential's.
volume: 14.44 Å³/atom, spread 0.07 (14.44)
r²SCAN+rVV10 gap: 2.364 eV, spread 0.074 (2.364)
r²SCAN+rVV10 direct gap: 2.556 eV, spread 0.087 (2.556)
net moment: 0.214 μB/atom
mean inverse hole mass: 0.39 per electron mass, spread 0.02 (0.39)
mean inverse electron mass: 0.14 per electron mass, spread 0.02 (0.14)

Polymorph F1 at 1500 K: F1-1 47%, F1-18 27%, F1-5 17%, F1-7 8.8%. That is 3.0 effective orderings, and the weights are the potential's.
volume: 14.41 Å³/atom, spread 0.09 (14.41)
r²SCAN+rVV10 gap: 2.390 eV, spread 0.095 (2.390)
r²SCAN+rVV10 direct gap: 2.572 eV, spread 0.104 (2.572)
net moment: 0.214 μB/atom
mean inverse hole mass: 0.39 per electron mass, spread 0.02 (0.39)
mean inverse electron mass: 0.13 per electron mass, spread 0.03 (0.13)

Polymorph F1 at 1800 K: F1-18 41%, F1-1 35%, F1-5 15%, F1-7 8.6%. That is 3.1 effective orderings, and the weights are the potential's.
volume: 14.39 Å³/atom, spread 0.10 (14.39)
r²SCAN+rVV10 gap: 2.419 eV, spread 0.106 (2.419)
r²SCAN+rVV10 direct gap: 2.594 eV, spread 0.113 (2.594)
net moment: 0.214 μB/atom
mean inverse hole mass: 0.39 per electron mass, spread 0.02 (0.39)
mean inverse electron mass: 0.12 per electron mass, spread 0.03 (0.12)

Polymorph F2 at 100 K: F2-1 86%, F2-5 14%. That is 1.3 effective orderings, and DFT moved 13% of the weight.
volume: 14.27 Å³/atom, spread 0.02 (14.28)
r²SCAN+rVV10 gap: 2.307 eV, spread 0.035 (2.294)
r²SCAN+rVV10 direct gap: 2.308 eV, spread 0.035 (2.294)
net moment: 0.214 μB/atom
mean inverse hole mass: 0.15 per electron mass, spread 0.11 (0.10)
mean inverse electron mass: 0.02 per electron mass, spread 0.00 (0.02)

Polymorph F2 at 200 K: F2-1 80%, F2-5 20%. That is 1.5 effective orderings, and DFT moved 15% of the weight.
volume: 14.27 Å³/atom, spread 0.02 (14.28)
r²SCAN+rVV10 gap: 2.314 eV, spread 0.042 (2.298)
r²SCAN+rVV10 direct gap: 2.314 eV, spread 0.043 (2.298)
net moment: 0.214 μB/atom
mean inverse hole mass: 0.17 per electron mass, spread 0.13 (0.12)
mean inverse electron mass: 0.02 per electron mass, spread 0.00 (0.02)

Polymorph F2 at 300 K: F2-1 76%, F2-5 22%, F2-29 1.4%. That is 1.6 effective orderings, and DFT moved 15% of the weight.
volume: 14.26 Å³/atom, spread 0.04 (14.27)
r²SCAN+rVV10 gap: 2.320 eV, spread 0.051 (2.303)
r²SCAN+rVV10 direct gap: 2.320 eV, spread 0.052 (2.303)
net moment: 0.214 μB/atom
mean inverse hole mass: 0.18 per electron mass, spread 0.13 (0.13)
mean inverse electron mass: 0.02 per electron mass, spread 0.00 (0.02)

Polymorph F2 at 450 K: F2-1 70%, F2-5 24%, F2-29 5.6%. That is 1.8 effective orderings, and DFT moved 15% of the weight.
volume: 14.25 Å³/atom, spread 0.06 (14.27)
r²SCAN+rVV10 gap: 2.333 eV, spread 0.071 (2.309)
r²SCAN+rVV10 direct gap: 2.333 eV, spread 0.072 (2.309)
net moment: 0.214 μB/atom
mean inverse hole mass: 0.19 per electron mass, spread 0.14 (0.15)
mean inverse electron mass: 0.03 per electron mass, spread 0.00 (0.02)

Polymorph F2 at 600 K: F2-1 64%, F2-5 24%, F2-29 11%. That is 2.1 effective orderings, and DFT moved 16% of the weight.
volume: 14.24 Å³/atom, spread 0.08 (14.26)
r²SCAN+rVV10 gap: 2.348 eV, spread 0.089 (2.317)
r²SCAN+rVV10 direct gap: 2.349 eV, spread 0.090 (2.317)
net moment: 0.214 μB/atom
mean inverse hole mass: 0.20 per electron mass, spread 0.14 (0.16)
mean inverse electron mass: 0.03 per electron mass, spread 0.01 (0.02)

Polymorph F2 at 750 K: F2-1 58%, F2-5 23%, F2-29 17%, F2-101 2.0%. That is 2.4 effective orderings, and DFT moved 18% of the weight.
volume: 14.22 Å³/atom, spread 0.10 (14.26)
r²SCAN+rVV10 gap: 2.364 eV, spread 0.102 (2.326)
r²SCAN+rVV10 direct gap: 2.365 eV, spread 0.103 (2.327)
net moment: 0.214 μB/atom
mean inverse hole mass: 0.21 per electron mass, spread 0.14 (0.17)
mean inverse electron mass: 0.03 per electron mass, spread 0.01 (0.03)

Polymorph F2 at 900 K: F2-1 51%, F2-29 22%, F2-5 21%, F2-101 5.1%. That is 2.8 effective orderings, and DFT moved 19% of the weight.
volume: 14.20 Å³/atom, spread 0.11 (14.24)
r²SCAN+rVV10 gap: 2.377 eV, spread 0.110 (2.337)
r²SCAN+rVV10 direct gap: 2.378 eV, spread 0.111 (2.338)
net moment: 0.214 μB/atom
mean inverse hole mass: 0.22 per electron mass, spread 0.13 (0.18)
mean inverse electron mass: 0.03 per electron mass, spread 0.01 (0.03)

Polymorph F2 at 1050 K: F2-1 45%, F2-29 26%, F2-5 19%, F2-101 10%. That is 3.2 effective orderings, and DFT moved 20% of the weight.
volume: 14.18 Å³/atom, spread 0.12 (14.23)
r²SCAN+rVV10 gap: 2.385 eV, spread 0.115 (2.348)
r²SCAN+rVV10 direct gap: 2.387 eV, spread 0.115 (2.349)
net moment: 0.214 μB/atom
mean inverse hole mass: 0.23 per electron mass, spread 0.13 (0.20)
mean inverse electron mass: 0.03 per electron mass, spread 0.02 (0.03)

Polymorph F2 at 1200 K: F2-1 39%, F2-29 28%, F2-5 17%, F2-101 16%. That is 3.5 effective orderings, and DFT moved 22% of the weight.
volume: 14.16 Å³/atom, spread 0.12 (14.21)
r²SCAN+rVV10 gap: 2.390 eV, spread 0.117 (2.358)
r²SCAN+rVV10 direct gap: 2.392 eV, spread 0.118 (2.359)
net moment: 0.214 μB/atom
mean inverse hole mass: 0.24 per electron mass, spread 0.12 (0.21)
mean inverse electron mass: 0.04 per electron mass, spread 0.02 (0.03)

Polymorph F2 at 1500 K: F2-101 30%, F2-29 29%, F2-1 28%, F2-5 13%. That is 3.7 effective orderings, and DFT moved 21% of the weight.
volume: 14.13 Å³/atom, spread 0.11 (14.18)
r²SCAN+rVV10 gap: 2.388 eV, spread 0.118 (2.371)
r²SCAN+rVV10 direct gap: 2.390 eV, spread 0.118 (2.372)
net moment: 0.214 μB/atom
mean inverse hole mass: 0.25 per electron mass, spread 0.11 (0.23)
mean inverse electron mass: 0.04 per electron mass, spread 0.02 (0.04)

Polymorph F2 at 1800 K: F2-101 44%, F2-29 26%, F2-1 20%, F2-5 10%. That is 3.2 effective orderings, and DFT moved 18% of the weight.
volume: 14.11 Å³/atom, spread 0.10 (14.14)
r²SCAN+rVV10 gap: 2.378 eV, spread 0.115 (2.372)
r²SCAN+rVV10 direct gap: 2.381 eV, spread 0.114 (2.374)
net moment: 0.214 μB/atom
mean inverse hole mass: 0.27 per electron mass, spread 0.09 (0.24)
mean inverse electron mass: 0.05 per electron mass, spread 0.02 (0.04)

Polymorph S233, which is taken as one ordered structure:
volume: 14.28 Å³/atom
r²SCAN+rVV10 gap: 2.473 eV
r²SCAN+rVV10 direct gap: 2.498 eV
net moment: 0.214 μB/atom
mean inverse hole mass: 0.01 per electron mass
mean inverse electron mass: 0.18 per electron mass

Polymorph S971, which is taken as one ordered structure:
volume: 14.80 Å³/atom
r²SCAN+rVV10 gap: 1.714 eV
r²SCAN+rVV10 direct gap: 1.714 eV
net moment: 0.214 μB/atom
mean inverse hole mass: 0.34 per electron mass
mean inverse electron mass: 0.46 per electron mass

The average r²SCAN+rVV10 gap of polymorph F1 at 300 K, as each ordering's share times its value:
F1-1: 0.9926 × 2.343 = 2.3254
F1-5: 0.0071 × 2.334 = 0.0165
The sum is 2.3418 over shares of 0.9997, which gives 2.343 eV.

The average r²SCAN+rVV10 gap of polymorph F1 at 900 K, as each ordering's share times its value:
F1-1: 0.7637 × 2.343 = 1.7891
F1-5: 0.1435 × 2.334 = 0.3349
F1-7: 0.0484 × 2.282 = 0.1105
F1-18: 0.0444 × 2.544 = 0.1130
The sum is 2.3475 over shares of 1.0000, which gives 2.347 eV.

The average r²SCAN+rVV10 gap of polymorph F2 at 300 K, as each ordering's share times its value:
F2-1: 0.7614 × 2.293 = 1.7461
F2-5: 0.2243 × 2.393 = 0.5368
F2-29: 0.0143 × 2.567 = 0.0367
The sum is 2.3197 over shares of 1.0000, which gives 2.320 eV.

The average r²SCAN+rVV10 gap of polymorph F2 at 900 K, as each ordering's share times its value:
F2-1: 0.5127 × 2.293 = 1.1758
F2-29: 0.2248 × 2.567 = 0.5771
F2-5: 0.2118 × 2.393 = 0.5069
F2-101: 0.0506 × 2.304 = 0.1166
The sum is 2.3764 over shares of 0.9999, which gives 2.377 eV.

The mean density of states of polymorph F1 at 300 K, per eV and atom, every 0.2 eV from -8 eV, with each ordering's valence top or Fermi level at 0:
0.00 0.00 0.00 0.02 0.05 0.06 0.15 0.32 0.47 0.70 0.94 1.15 1.14 1.12 1.15 1.10 1.19 1.12 1.21 1.34 1.46 1.51 1.33 1.26 1.02 0.48 0.06 0.00 0.00 0.10 0.07 0.05 0.09 0.05 0.19 0.30 0.26 0.34 0.42 0.15 0.10 0.01 0.00 0.00 0.00 0.00 0.00 0.00 0.00 0.00 0.00 0.01 0.04 0.07 0.12 0.19 0.26 0.53 0.40 0.33 0.74 0.72 0.95 0.65 0.38 0.25 0.09 0.05 0.11 0.37 0.31 0.37 0.40 0.41 0.37 0.35 0.41 0.53 0.54

The mean density of states of polymorph F1 at 900 K, per eV and atom, every 0.2 eV from -8 eV, with each ordering's valence top or Fermi level at 0:
0.00 0.00 0.00 0.02 0.05 0.07 0.15 0.31 0.48 0.69 0.91 1.13 1.14 1.12 1.14 1.10 1.18 1.12 1.21 1.34 1.48 1.50 1.33 1.26 1.04 0.52 0.08 0.00 0.01 0.09 0.08 0.07 0.09 0.05 0.18 0.30 0.27 0.36 0.40 0.16 0.09 0.01 0.00 0.00 0.00 0.00 0.00 0.00 0.00 0.00 0.00 0.01 0.05 0.07 0.11 0.19 0.27 0.51 0.40 0.37 0.70 0.69 0.90 0.67 0.44 0.27 0.09 0.05 0.12 0.36 0.32 0.34 0.36 0.41 0.39 0.37 0.44 0.53 0.55

The mean density of states of polymorph F2 at 300 K, per eV and atom, every 0.2 eV from -8 eV, with each ordering's valence top or Fermi level at 0:
0.00 0.00 0.00 0.02 0.09 0.12 0.19 0.35 0.48 0.69 0.98 1.02 1.03 0.99 1.00 1.04 1.08 1.20 1.31 1.32 1.40 1.45 1.29 1.09 0.91 0.70 0.43 0.18 0.03 0.03 0.10 0.09 0.10 0.08 0.26 0.25 0.38 0.23 0.22 0.20 0.16 0.01 0.00 0.00 0.00 0.00 0.00 0.00 0.00 0.00 0.00 0.03 0.09 0.08 0.10 0.21 0.41 0.39 0.43 0.50 0.42 0.53 0.73 0.62 0.56 0.45 0.25 0.08 0.07 0.09 0.28 0.26 0.42 0.45 0.57 0.65 0.59 0.59

The mean density of states of polymorph F2 at 900 K, per eV and atom, every 0.2 eV from -8 eV, with each ordering's valence top or Fermi level at 0:
0.00 0.00 0.00 0.01 0.08 0.13 0.19 0.33 0.49 0.71 0.92 0.96 1.00 0.99 1.03 1.05 1.09 1.20 1.29 1.32 1.38 1.43 1.30 1.13 0.94 0.69 0.45 0.21 0.05 0.03 0.10 0.08 0.10 0.07 0.22 0.25 0.38 0.27 0.22 0.23 0.15 0.01 0.00 0.00 0.00 0.00 0.00 0.00 0.00 0.00 0.00 0.02 0.07 0.08 0.11 0.20 0.36 0.39 0.45 0.52 0.45 0.55 0.70 0.64 0.55 0.43 0.23 0.09 0.12 0.12 0.27 0.22 0.36 0.42 0.53 0.60 0.59 0.60

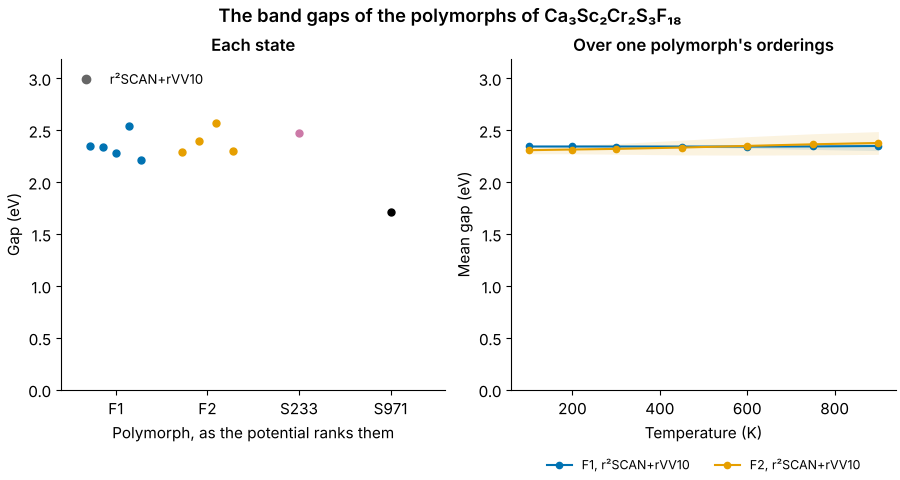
Left, the gaps of each polymorph's states that have DFT; in r²SCAN+rVV10 F1 has 2.21 to 2.54 eV, counting the cell that began quasirandom. Right, each polymorph with shared sites averaged over its own static orderings alone, with their spread shaded. In r²SCAN+rVV10 F1 has 2.34 eV at 300 K and 2.35 at 900 K; F2 has 2.32 eV at 300 K and 2.38 at 900 K.

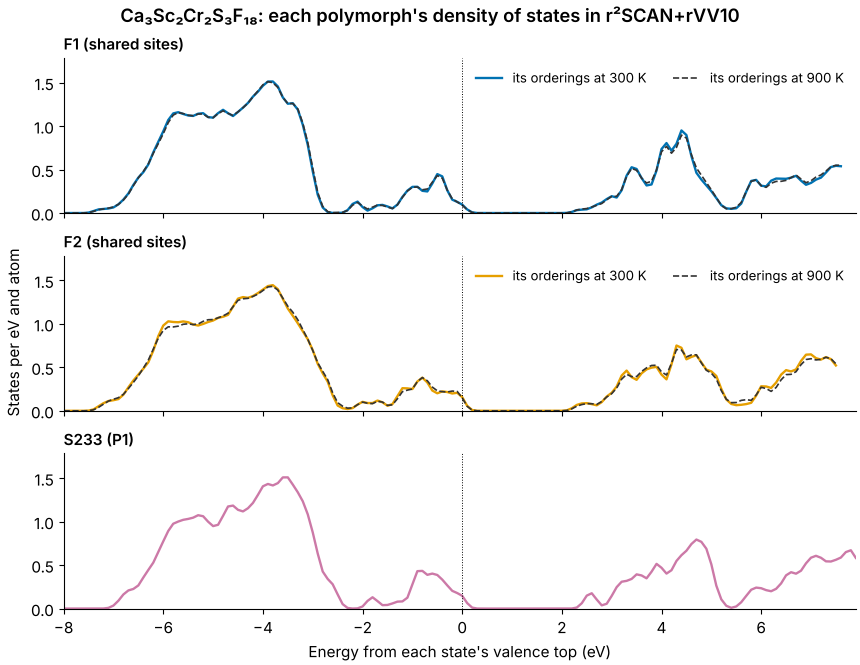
The density of states of F1, F2 and S233, the lowest 3 polymorphs in the potential at 300 K that have DFT. F1 and F2 are each averaged over its own static orderings, as weighted at 300 and 900 K. Each state's valence top is put at 0, and each is smeared by 0.1 eV.
